# Polymorphs under pressure: Mn2Zn3Cu2Ni2Cl18, polymorph F2

DFT here is VASP in r²SCAN+rVV10.

The nominal charges in Mn2Zn3Cu2Ni2Cl18 are Mn +2, Zn +2, Cu +2, Ni +2 and Cl -1.

## The polymorphs of Mn2Zn3Cu2Ni2Cl18 under pressure

Pressure favours the denser polymorph, since its free energy rises at a rate equal to its volume. All are counted from F2, which has the lowest free energy at 300 K among those calculated in DFT, though it need not have the lowest static energy. To first order, one that lies ΔF above it and differs in volume by ΔV overtakes it at P = −ΔF/ΔV, where one GPa times one Å³ is 6.2415 meV. The static energy ΔE gives a second estimate, without vibrations or the orderings' entropy.

No new runs are needed for this. A static energy is that of the polymorph's lowest state, as it was relaxed for the ranking in r²SCAN+rVV10 without a U and with spins started parallel, with no spin–orbit coupling, and a volume is the mean over its states by their shares at 300 K. The free energies are those of the polymorphs' ranking, which adds the learned potential's harmonic vibrations and the orderings' entropy to DFT's energies. A relaxation settles a volume only roughly, so a ΔV within a chosen 0.5%, here 0.105 Å³/atom, is taken to leave the crossing unresolved.

| polymorph | volume (Å³/atom) | ΔV (Å³/atom) | ΔF at 300 K (meV/atom) | static ΔE (meV/atom) | crossing at 300 K (GPa) | static crossing (GPa) |
| --- | --- | --- | --- | --- | --- | --- |
| F2 | 20.923 | 0.000 | 0.00 | 0.00 | — | — |
| F1 | 20.930 | +0.007 | +0.86 | +0.10 | unresolved | unresolved |
| F3 | 20.920 | -0.003 | +1.44 | +2.41 | unresolved | unresolved |
| S1409 | 20.989 | +0.066 | +9.31 | +3.05 | unresolved | unresolved |
| S2152 | 20.899 | -0.024 | +10.38 | +4.22 | unresolved | unresolved |
| S2313 | 20.973 | +0.050 | +10.59 | +4.33 | unresolved | unresolved |
| S2873 | 21.259 | +0.336 | +25.05 | +18.43 | none | none |
| S2882 | 30.157 | +9.234 | +31.51 | +24.74 | none | none |
| S2904 | 20.400 | -0.523 | +35.30 | +28.35 | above 4.7 | above 4.7 |
| S2923 | 21.348 | +0.425 | +35.95 | +15.43 | none | none |

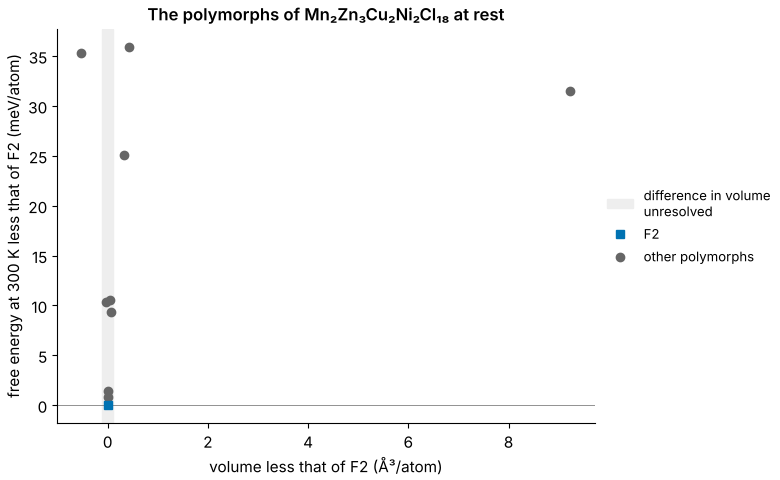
Each polymorph's free energy at 300 K against its static volume, both counted from those of F2. Pressure favours the points to the left.

First order neglects that two polymorphs may compress differently, so it holds only at a pressure that is small beside the bulk modulus. That of F2's main ordering is 23.4 GPa, and the order is followed to a fifth of it, 4.7 GPa. No polymorph that is more than 0.5% denser overtakes F2 at 300 K up to 4.7 GPa. Allowing for a volume that is up to 0.105 Å³/atom smaller than calculated, F1 and F3 might overtake F2 below 4.7 GPa.

### How far to trust it

The thermal terms are the learned potential's and harmonic, which is poor for a polymorph with soft modes, and nothing here measures their error. The volumes are static ones at rest, so thermal expansion is left out. Only polymorphs that were calculated in DFT are compared, so a denser one that is high at rest would be missed, and so would decomposition into other compounds. The first-order comparison has no U, whose effect on that order wasn't calculated.
